# Raman spectra of a single crystal: KRbV3AgO9, polymorph F1

The nominal charges in KRbV3AgO9 are K +1, Rb +1, V +5, Ag +1 and O -2.

## Ordering F1-1 (C2/c)

It stands for 81% of the polymorph at 300 K. Its modes are its own, so what follows isn't averaged with other orderings.

The modes are from r²SCAN+rVV10, and the response to a field from r²SCAN, in our DFT code.

A single crystal shows a mode's Raman tensor entry by entry. With the laser polarised along i and the analyser along j, a line's area goes as the square of the entry ij, summed over a degenerate mode's partners, times (ν₀ − ν)⁴ (n + 1)/ν, as in a powder. So turning the crystal sorts the lines by symmetry. The tensors are those calculated for the Raman spectrum, in the Cartesian axes of the relaxed cell, and are printed in its log.

The largest area is that of the mode at 956 cm⁻¹ (Ag) in the geometry zz, where the squared entry is 420.3386 Å⁴/amu. With that as 100, at 532 nm and 300 K, the areas are:

| cm⁻¹ | Symmetry | xx | yy | zz | yz | xz | xy |
| --- | --- | --- | --- | --- | --- | --- | --- |
| 29.2 | Bg | 0.0 | 0.0 | 0.0 | 2.4 | 0.0 | 0.0 |
| 36.0 | Ag | 0.2 | 0.0 | 0.3 | 0.0 | 0.0 | 0.0 |
| 50.5 | Bg | 0.0 | 0.0 | 0.0 | 0.4 | 0.0 | 2.5 |
| 58.3 | Bg | 0.0 | 0.0 | 0.0 | 6.0 | 0.0 | 4.7 |
| 60.9 | Bg | 0.0 | 0.0 | 0.0 | 4.5 | 0.0 | 1.0 |
| 62.9 | Ag | 1.3 | 0.6 | 0.0 | 0.0 | 0.3 | 0.0 |
| 65.6 | Ag | 5.5 | 2.0 | 2.9 | 0.0 | 2.4 | 0.0 |
| 67.5 | Ag | 0.7 | 10.9 | 0.1 | 0.0 | 0.0 | 0.0 |
| 70.2 | Ag | 0.0 | 0.8 | 8.7 | 0.0 | 0.0 | 0.0 |
| 74.9 | Bg | 0.0 | 0.0 | 0.0 | 3.4 | 0.0 | 3.8 |
| 75.4 | Ag | 0.3 | 1.0 | 2.9 | 0.0 | 0.4 | 0.0 |
| 77.7 | Bg | 0.0 | 0.0 | 0.0 | 0.6 | 0.0 | 0.8 |
| 81.3 | Ag | 0.3 | 0.0 | 0.6 | 0.0 | 0.2 | 0.0 |
| 83.7 | Ag | 0.6 | 0.1 | 0.9 | 0.0 | 0.4 | 0.0 |
| 84.4 | Bg | 0.0 | 0.0 | 0.0 | 0.3 | 0.0 | 0.4 |
| 88.9 | Ag | 0.0 | 0.6 | 2.1 | 0.0 | 0.0 | 0.0 |
| 92.8 | Bg | 0.0 | 0.0 | 0.0 | 0.0 | 0.0 | 0.0 |
| 93.9 | Bg | 0.0 | 0.0 | 0.0 | 0.1 | 0.0 | 0.0 |
| 97.3 | Ag | 0.2 | 0.6 | 0.4 | 0.0 | 0.2 | 0.0 |
| 97.8 | Bg | 0.0 | 0.0 | 0.0 | 0.1 | 0.0 | 0.2 |
| 103.8 | Bg | 0.0 | 0.0 | 0.0 | 0.0 | 0.0 | 0.9 |
| 112.4 | Bg | 0.0 | 0.0 | 0.0 | 0.9 | 0.0 | 0.8 |
| 118.3 | Ag | 1.6 | 4.4 | 3.5 | 0.0 | 0.0 | 0.0 |
| 125.1 | Ag | 1.9 | 7.7 | 10.8 | 0.0 | 0.5 | 0.0 |
| 132.6 | Bg | 0.0 | 0.0 | 0.0 | 0.6 | 0.0 | 0.3 |
| 133.7 | Bg | 0.0 | 0.0 | 0.0 | 0.2 | 0.0 | 0.0 |
| 135.4 | Ag | 3.4 | 1.9 | 0.2 | 0.0 | 2.0 | 0.0 |
| 145.3 | Ag | 6.3 | 12.9 | 0.1 | 0.0 | 3.9 | 0.0 |
| 146.2 | Bg | 0.0 | 0.0 | 0.0 | 1.0 | 0.0 | 0.0 |
| 157.7 | Bg | 0.0 | 0.0 | 0.0 | 7.2 | 0.0 | 3.3 |
| 160.1 | Ag | 0.1 | 1.1 | 5.7 | 0.0 | 1.7 | 0.0 |
| 166.2 | Bg | 0.0 | 0.0 | 0.0 | 3.3 | 0.0 | 0.4 |
| 174.1 | Bg | 0.0 | 0.0 | 0.0 | 0.4 | 0.0 | 0.1 |
| 175.2 | Ag | 0.8 | 0.0 | 0.3 | 0.0 | 1.7 | 0.0 |
| 178.7 | Bg | 0.0 | 0.0 | 0.0 | 0.9 | 0.0 | 0.1 |
| 179.0 | Ag | 0.7 | 2.9 | 13.6 | 0.0 | 1.2 | 0.0 |
| 190.5 | Bg | 0.0 | 0.0 | 0.0 | 0.8 | 0.0 | 1.4 |
| 200.0 | Bg | 0.0 | 0.0 | 0.0 | 0.2 | 0.0 | 0.1 |
| 200.5 | Ag | 1.7 | 0.7 | 0.3 | 0.0 | 0.1 | 0.0 |
| 212.7 | Ag | 0.5 | 0.2 | 3.3 | 0.0 | 0.3 | 0.0 |
| 217.8 | Ag | 5.7 | 1.2 | 7.3 | 0.0 | 2.7 | 0.0 |
| 218.0 | Bg | 0.0 | 0.0 | 0.0 | 1.2 | 0.0 | 1.7 |
| 222.2 | Bg | 0.0 | 0.0 | 0.0 | 0.6 | 0.0 | 11.7 |
| 231.0 | Ag | 7.4 | 0.5 | 19.8 | 0.0 | 0.9 | 0.0 |
| 232.6 | Ag | 0.2 | 1.1 | 4.0 | 0.0 | 0.7 | 0.0 |
| 233.5 | Bg | 0.0 | 0.0 | 0.0 | 1.0 | 0.0 | 2.3 |
| 236.7 | Bg | 0.0 | 0.0 | 0.0 | 6.7 | 0.0 | 0.7 |
| 240.0 | Ag | 5.4 | 10.5 | 16.9 | 0.0 | 0.6 | 0.0 |
| 248.6 | Ag | 2.6 | 21.0 | 8.4 | 0.0 | 0.2 | 0.0 |
| 254.6 | Bg | 0.0 | 0.0 | 0.0 | 0.0 | 0.0 | 0.2 |
| 273.2 | Bg | 0.0 | 0.0 | 0.0 | 0.1 | 0.0 | 0.1 |
| 306.6 | Ag | 0.6 | 0.1 | 0.4 | 0.0 | 0.1 | 0.0 |
| 313.9 | Ag | 0.3 | 0.2 | 0.9 | 0.0 | 0.4 | 0.0 |
| 325.4 | Bg | 0.0 | 0.0 | 0.0 | 1.1 | 0.0 | 0.0 |
| 332.1 | Ag | 0.1 | 0.1 | 0.1 | 0.0 | 0.0 | 0.0 |
| 336.7 | Bg | 0.0 | 0.0 | 0.0 | 0.4 | 0.0 | 1.5 |
| 343.1 | Bg | 0.0 | 0.0 | 0.0 | 0.2 | 0.0 | 9.7 |
| 349.8 | Ag | 0.1 | 2.4 | 0.3 | 0.0 | 0.6 | 0.0 |
| 352.7 | Bg | 0.0 | 0.0 | 0.0 | 0.1 | 0.0 | 0.3 |
| 354.1 | Ag | 0.6 | 1.6 | 4.9 | 0.0 | 0.5 | 0.0 |
| 368.7 | Bg | 0.0 | 0.0 | 0.0 | 0.8 | 0.0 | 1.3 |
| 369.2 | Ag | 2.9 | 0.5 | 1.0 | 0.0 | 0.3 | 0.0 |
| 372.0 | Bg | 0.0 | 0.0 | 0.0 | 5.8 | 0.0 | 3.3 |
| 375.3 | Ag | 3.9 | 2.0 | 8.5 | 0.0 | 0.1 | 0.0 |
| 376.4 | Bg | 0.0 | 0.0 | 0.0 | 1.0 | 0.0 | 0.2 |
| 376.5 | Ag | 11.0 | 19.7 | 28.8 | 0.0 | 2.7 | 0.0 |
| 499.3 | Bg | 0.0 | 0.0 | 0.0 | 0.0 | 0.0 | 0.0 |
| 512.6 | Ag | 8.5 | 5.9 | 9.0 | 0.0 | 0.4 | 0.0 |
| 533.8 | Bg | 0.0 | 0.0 | 0.0 | 0.3 | 0.0 | 0.1 |
| 535.7 | Ag | 7.0 | 4.8 | 4.9 | 0.0 | 1.0 | 0.0 |
| 553.9 | Ag | 1.4 | 1.0 | 0.1 | 0.0 | 0.1 | 0.0 |
| 564.2 | Bg | 0.0 | 0.0 | 0.0 | 0.4 | 0.0 | 0.3 |
| 677.0 | Ag | 12.5 | 1.0 | 16.6 | 0.0 | 0.3 | 0.0 |
| 745.5 | Bg | 0.0 | 0.0 | 0.0 | 0.2 | 0.0 | 2.8 |
| 762.3 | Bg | 0.0 | 0.0 | 0.0 | 0.9 | 0.0 | 0.8 |
| 804.5 | Ag | 0.8 | 0.0 | 2.0 | 0.0 | 0.0 | 0.0 |
| 833.5 | Ag | 0.6 | 0.0 | 0.8 | 0.0 | 0.2 | 0.0 |
| 834.6 | Bg | 0.0 | 0.0 | 0.0 | 2.9 | 0.0 | 3.6 |
| 901.2 | Ag | 0.5 | 0.7 | 13.9 | 0.0 | 1.1 | 0.0 |
| 911.6 | Bg | 0.0 | 0.0 | 0.0 | 3.7 | 0.0 | 10.2 |
| 915.1 | Bg | 0.0 | 0.0 | 0.0 | 10.3 | 0.0 | 5.4 |
| 922.5 | Ag | 1.9 | 9.2 | 0.2 | 0.0 | 0.0 | 0.0 |
| 927.9 | Ag | 7.7 | 50.7 | 18.3 | 0.0 | 2.8 | 0.0 |
| 937.3 | Bg | 0.0 | 0.0 | 0.0 | 4.0 | 0.0 | 1.8 |
| 939.6 | Ag | 0.2 | 6.5 | 5.2 | 0.0 | 1.1 | 0.0 |
| 950.9 | Bg | 0.0 | 0.0 | 0.0 | 0.0 | 0.0 | 0.7 |
| 956.4 | Ag | 30.4 | 48.2 | 100.0 | 0.0 | 12.9 | 0.0 |
| 959.6 | Bg | 0.0 | 0.0 | 0.0 | 0.0 | 0.0 | 0.1 |
| 971.9 | Ag | 34.6 | 58.8 | 62.1 | 0.0 | 2.1 | 0.0 |
| 974.3 | Bg | 0.0 | 0.0 | 0.0 | 0.0 | 0.0 | 0.0 |

The Raman tensors are static ones, which hold for a laser well below the crystal's electronic transitions. On its k-mesh, r²SCAN+rVV10 gives 2.16 eV for both the gap and the smallest direct gap. The r²SCAN run for the field gives a gap of 2.16 eV on its own mesh. HSE06 gives 3.35 eV, on the mesh of its run in a field. The laser's 2.33 eV lies within the range of these gaps, so the light may be absorbed, and the scattering may be resonant or nearly so.

These gaps are only a guide to where absorption starts, since semilocal functionals tend to make gaps too small, a k-mesh can miss the band edges, and excitons are left out. The modes' frequencies and symmetries don't depend on the laser, but the strengths are those of scattering far from resonance, and a spectrum measured with this laser may have different ones.

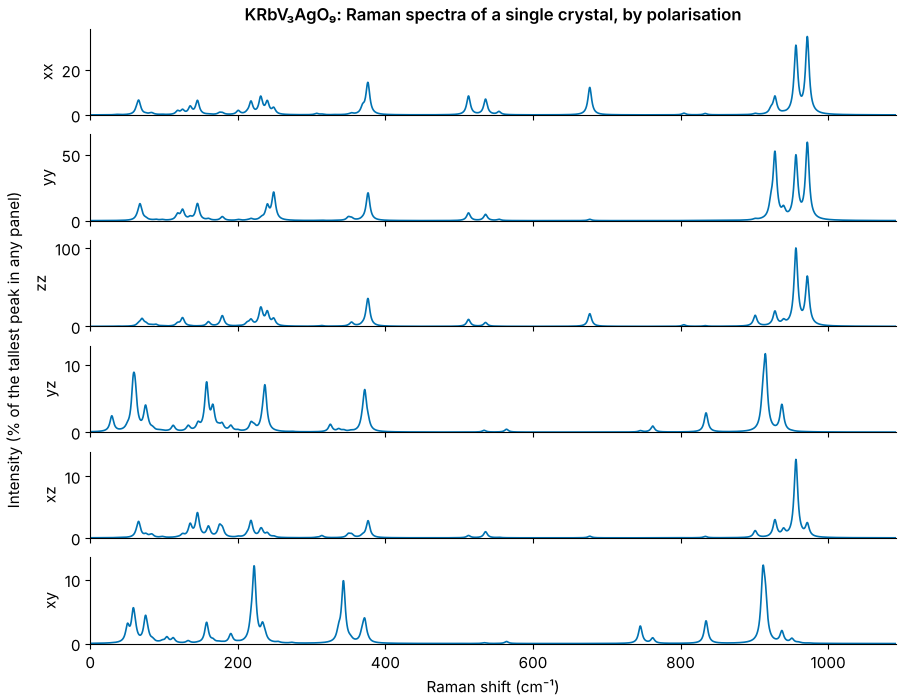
The Raman spectra of a single crystal of ordering F1-1 (C2/c) at 532 nm and 300 K, with resonance left out. Each panel's two letters are the Cartesian axes along which the incoming and the scattered light are polarised, and each has its own scale. Lines are drawn 6 cm⁻¹ wide.

## Ordering F1-3 (P1)

It stands for 14% of the polymorph at 300 K. Its modes are its own, so what follows isn't averaged with other orderings.

The modes are from r²SCAN+rVV10, and the response to a field from r²SCAN, in our DFT code.

A single crystal shows a mode's Raman tensor entry by entry. With the laser polarised along i and the analyser along j, a line's area goes as the square of the entry ij, summed over a degenerate mode's partners, times (ν₀ − ν)⁴ (n + 1)/ν, as in a powder. The tensors are those calculated for the Raman spectrum, in the Cartesian axes of the relaxed cell, and are printed in its log.

The largest area is that of the mode at 956 cm⁻¹ (A) in the geometry zz, where the squared entry is 447.9988 Å⁴/amu. With that as 100, at 532 nm and 300 K, the areas are:

| cm⁻¹ | Symmetry | xx | yy | zz | yz | xz | xy |
| --- | --- | --- | --- | --- | --- | --- | --- |
| 26.9 | A | 0.2 | 0.0 | 0.0 | 2.8 | 1.0 | 0.0 |
| 34.0 | A | 0.0 | 0.0 | 0.0 | 0.0 | 0.0 | 0.1 |
| 37.7 | A | 0.0 | 0.3 | 0.2 | 0.0 | 0.2 | 0.2 |
| 41.8 | A | 0.1 | 0.6 | 0.0 | 0.0 | 0.0 | 0.0 |
| 45.5 | A | 0.0 | 0.1 | 0.4 | 0.0 | 0.2 | 0.0 |
| 50.9 | A | 1.6 | 2.6 | 0.1 | 0.2 | 0.1 | 0.2 |
| 52.8 | A | 0.1 | 0.4 | 0.3 | 0.0 | 0.0 | 0.2 |
| 56.8 | A | 3.1 | 2.6 | 0.1 | 4.1 | 1.8 | 0.4 |
| 61.5 | A | 1.0 | 2.5 | 0.7 | 1.2 | 0.2 | 0.4 |
| 61.9 | A | 0.5 | 0.0 | 0.1 | 0.8 | 0.7 | 0.0 |
| 65.2 | A | 0.4 | 0.7 | 0.4 | 0.0 | 0.1 | 0.4 |
| 66.7 | A | 1.6 | 5.2 | 0.0 | 0.1 | 0.6 | 1.7 |
| 67.6 | A | 0.9 | 0.2 | 0.7 | 0.1 | 0.2 | 0.4 |
| 69.6 | A | 0.6 | 0.4 | 0.0 | 0.0 | 0.2 | 0.5 |
| 72.1 | A | 0.5 | 0.2 | 0.1 | 0.1 | 0.1 | 0.2 |
| 72.6 | A | 0.1 | 0.7 | 12.6 | 0.0 | 0.0 | 0.0 |
| 74.4 | A | 1.0 | 1.4 | 0.1 | 2.4 | 0.1 | 1.1 |
| 75.5 | A | 1.1 | 2.9 | 0.4 | 0.9 | 1.0 | 0.0 |
| 77.4 | A | 0.0 | 0.0 | 0.1 | 0.4 | 0.0 | 0.2 |
| 78.0 | A | 0.0 | 0.0 | 0.0 | 0.0 | 0.0 | 0.0 |
| 79.7 | A | 0.5 | 0.2 | 0.0 | 0.1 | 0.5 | 0.0 |
| 80.9 | A | 0.1 | 0.1 | 0.7 | 0.3 | 0.1 | 0.4 |
| 82.0 | A | 0.0 | 0.1 | 0.1 | 0.0 | 0.0 | 0.1 |
| 82.6 | A | 0.1 | 0.0 | 0.0 | 0.0 | 0.0 | 0.0 |
| 83.8 | A | 0.1 | 0.1 | 0.0 | 0.1 | 0.0 | 0.0 |
| 87.1 | A | 0.0 | 0.0 | 0.0 | 0.0 | 0.0 | 0.0 |
| 89.2 | A | 0.0 | 0.0 | 0.3 | 0.0 | 0.0 | 0.0 |
| 90.2 | A | 0.0 | 0.1 | 2.1 | 0.0 | 0.0 | 0.0 |
| 91.9 | A | 0.8 | 0.2 | 0.2 | 0.1 | 0.1 | 0.2 |
| 94.2 | A | 0.1 | 0.1 | 0.0 | 0.0 | 0.0 | 0.1 |
| 95.0 | A | 0.0 | 0.4 | 0.0 | 0.2 | 0.0 | 0.0 |
| 97.1 | A | 0.0 | 0.4 | 0.1 | 0.1 | 0.0 | 0.0 |
| 98.9 | A | 0.0 | 0.1 | 0.0 | 0.0 | 0.0 | 0.0 |
| 100.7 | A | 0.0 | 0.4 | 0.3 | 0.0 | 0.1 | 0.0 |
| 102.7 | A | 0.0 | 0.0 | 0.0 | 0.0 | 0.0 | 0.0 |
| 104.8 | A | 0.0 | 0.2 | 0.0 | 0.0 | 0.0 | 0.0 |
| 105.8 | A | 0.2 | 0.0 | 0.0 | 0.0 | 0.0 | 0.1 |
| 107.2 | A | 0.4 | 0.0 | 0.0 | 0.1 | 0.2 | 0.1 |
| 111.7 | A | 0.2 | 0.0 | 0.0 | 0.1 | 0.1 | 0.0 |
| 112.5 | A | 0.6 | 0.1 | 0.4 | 0.1 | 0.0 | 0.0 |
| 112.9 | A | 0.0 | 0.1 | 0.0 | 0.0 | 0.0 | 0.0 |
| 114.7 | A | 0.6 | 1.6 | 2.3 | 0.0 | 0.0 | 0.0 |
| 116.4 | A | 0.3 | 0.1 | 0.2 | 0.0 | 0.1 | 0.1 |
| 122.6 | A | 0.2 | 1.7 | 0.1 | 0.3 | 0.0 | 0.0 |
| 124.2 | A | 0.0 | 0.0 | 0.3 | 0.0 | 0.1 | 0.0 |
| 127.0 | A | 1.0 | 3.7 | 1.0 | 0.3 | 0.0 | 0.1 |
| 127.2 | A | 1.3 | 2.3 | 8.3 | 0.1 | 0.3 | 0.1 |
| 129.7 | A | 3.1 | 1.9 | 0.1 | 0.0 | 0.4 | 0.2 |
| 132.9 | A | 0.4 | 0.1 | 0.1 | 0.0 | 0.3 | 0.0 |
| 134.5 | A | 0.4 | 0.6 | 0.8 | 0.9 | 0.4 | 0.2 |
| 135.4 | A | 2.6 | 0.7 | 0.1 | 0.0 | 1.1 | 0.1 |
| 140.6 | A | 0.0 | 0.0 | 0.1 | 0.2 | 0.1 | 0.0 |
| 145.6 | A | 5.0 | 8.3 | 1.0 | 0.4 | 1.9 | 0.1 |
| 147.2 | A | 0.0 | 0.0 | 0.7 | 0.8 | 0.5 | 0.0 |
| 150.2 | A | 0.0 | 1.4 | 2.7 | 1.8 | 0.3 | 0.0 |
| 151.0 | A | 0.0 | 0.0 | 0.0 | 0.0 | 0.0 | 0.0 |
| 155.2 | A | 0.0 | 0.0 | 0.5 | 0.0 | 0.2 | 0.0 |
| 156.0 | A | 1.0 | 0.2 | 0.1 | 0.7 | 0.7 | 0.2 |
| 160.2 | A | 1.8 | 0.9 | 0.0 | 1.9 | 0.8 | 0.4 |
| 164.4 | A | 0.2 | 0.1 | 2.1 | 0.5 | 0.3 | 0.2 |
| 167.2 | A | 0.2 | 0.8 | 0.0 | 2.0 | 0.6 | 0.0 |
| 168.1 | A | 0.1 | 0.0 | 0.3 | 0.7 | 0.4 | 0.1 |
| 172.4 | A | 0.1 | 0.0 | 0.4 | 0.3 | 0.0 | 0.2 |
| 173.9 | A | 0.1 | 0.0 | 0.0 | 0.1 | 0.0 | 0.0 |
| 175.8 | A | 0.1 | 0.0 | 0.1 | 0.0 | 0.1 | 0.1 |
| 177.1 | A | 0.3 | 0.0 | 1.1 | 0.1 | 0.1 | 0.0 |
| 179.6 | A | 0.0 | 1.3 | 2.2 | 0.0 | 0.3 | 0.0 |
| 179.7 | A | 0.5 | 0.1 | 0.5 | 0.3 | 0.8 | 0.0 |
| 180.8 | A | 0.5 | 0.5 | 2.5 | 0.4 | 0.4 | 0.0 |
| 185.9 | A | 0.2 | 0.0 | 5.0 | 0.0 | 0.1 | 0.1 |
| 187.3 | A | 0.5 | 0.9 | 0.7 | 0.8 | 0.2 | 0.1 |
| 192.6 | A | 0.0 | 0.1 | 0.1 | 0.0 | 0.1 | 0.0 |
| 195.7 | A | 0.0 | 0.0 | 0.1 | 0.0 | 0.1 | 0.0 |
| 200.0 | A | 0.8 | 0.7 | 0.6 | 0.0 | 0.0 | 0.2 |
| 201.3 | A | 0.1 | 0.0 | 0.0 | 0.0 | 0.1 | 0.0 |
| 209.2 | A | 0.0 | 0.0 | 0.0 | 0.0 | 0.0 | 0.0 |
| 209.8 | A | 0.1 | 0.1 | 0.0 | 0.0 | 0.0 | 0.0 |
| 213.8 | A | 0.0 | 0.0 | 3.7 | 0.1 | 0.0 | 0.1 |
| 217.5 | A | 3.6 | 0.4 | 0.3 | 0.2 | 1.0 | 0.2 |
| 217.7 | A | 0.0 | 0.0 | 0.1 | 0.1 | 0.0 | 0.1 |
| 219.2 | A | 2.1 | 1.3 | 2.3 | 1.0 | 0.9 | 0.1 |
| 222.6 | A | 5.8 | 7.6 | 0.0 | 0.2 | 0.0 | 1.8 |
| 225.8 | A | 0.0 | 0.0 | 0.0 | 0.0 | 0.0 | 0.0 |
| 227.2 | A | 1.3 | 2.5 | 0.2 | 0.9 | 0.1 | 0.9 |
| 228.8 | A | 0.0 | 0.0 | 0.6 | 0.0 | 0.0 | 0.1 |
| 230.0 | A | 2.6 | 1.6 | 23.2 | 0.4 | 0.3 | 1.0 |
| 233.6 | A | 1.6 | 0.0 | 0.0 | 0.0 | 1.2 | 0.2 |
| 234.5 | A | 1.3 | 0.5 | 0.0 | 0.5 | 0.2 | 0.5 |
| 236.4 | A | 0.1 | 0.4 | 0.4 | 4.1 | 1.3 | 0.0 |
| 238.2 | A | 0.7 | 0.1 | 0.2 | 0.0 | 0.1 | 0.2 |
| 240.5 | A | 0.5 | 3.1 | 15.0 | 0.4 | 0.2 | 4.6 |
| 242.0 | A | 0.2 | 0.1 | 1.4 | 0.0 | 0.2 | 0.2 |
| 247.3 | A | 1.8 | 5.3 | 2.7 | 0.0 | 0.0 | 0.9 |
| 248.6 | A | 2.8 | 6.3 | 4.4 | 0.0 | 0.1 | 0.8 |
| 254.0 | A | 0.0 | 0.6 | 0.6 | 0.0 | 0.0 | 0.0 |
| 258.1 | A | 0.8 | 0.9 | 3.0 | 0.0 | 0.0 | 0.0 |
| 260.2 | A | 0.1 | 0.0 | 0.0 | 0.0 | 0.0 | 0.0 |
| 264.3 | A | 0.0 | 0.0 | 0.1 | 0.0 | 0.0 | 0.0 |
| 276.1 | A | 0.2 | 0.1 | 0.0 | 0.1 | 0.0 | 0.0 |
| 304.0 | A | 0.0 | 0.0 | 0.0 | 0.0 | 0.0 | 0.0 |
| 308.3 | A | 0.2 | 0.1 | 0.3 | 0.0 | 0.0 | 0.0 |
| 313.3 | A | 0.3 | 0.2 | 0.7 | 0.1 | 0.3 | 0.0 |
| 315.1 | A | 0.0 | 0.0 | 0.0 | 0.0 | 0.0 | 0.0 |
| 324.1 | A | 0.0 | 0.0 | 0.0 | 0.0 | 0.0 | 0.0 |
| 325.6 | A | 0.0 | 0.0 | 0.0 | 0.7 | 0.2 | 0.0 |
| 330.4 | A | 0.0 | 0.1 | 0.0 | 0.0 | 0.0 | 0.0 |
| 331.9 | A | 0.1 | 0.1 | 0.0 | 0.0 | 0.0 | 0.0 |
| 336.6 | A | 2.2 | 2.2 | 0.0 | 0.5 | 0.1 | 0.6 |
| 337.5 | A | 0.1 | 0.2 | 0.0 | 0.1 | 0.0 | 0.0 |
| 343.3 | A | 0.2 | 0.2 | 0.0 | 0.0 | 0.0 | 0.1 |
| 344.4 | A | 5.6 | 6.3 | 0.0 | 0.1 | 0.0 | 1.6 |
| 347.0 | A | 0.1 | 0.0 | 0.1 | 0.0 | 0.0 | 0.0 |
| 351.1 | A | 0.2 | 1.0 | 0.4 | 0.1 | 0.3 | 0.3 |
| 352.7 | A | 0.2 | 0.4 | 0.0 | 0.1 | 0.0 | 0.1 |
| 354.5 | A | 0.0 | 0.0 | 0.0 | 0.0 | 0.0 | 0.0 |
| 355.0 | A | 0.0 | 0.0 | 0.0 | 0.0 | 0.0 | 0.0 |
| 355.6 | A | 0.3 | 0.3 | 1.1 | 0.0 | 0.0 | 0.0 |
| 356.6 | A | 0.6 | 0.7 | 3.1 | 0.1 | 0.2 | 0.1 |
| 364.7 | A | 1.9 | 0.2 | 1.5 | 0.0 | 0.3 | 0.0 |
| 367.7 | A | 0.1 | 0.3 | 0.1 | 0.2 | 0.0 | 0.0 |
| 368.8 | A | 1.2 | 3.6 | 3.3 | 1.0 | 0.1 | 0.0 |
| 369.6 | A | 0.0 | 0.4 | 0.1 | 0.0 | 0.0 | 0.2 |
| 370.0 | A | 0.2 | 2.9 | 0.8 | 2.1 | 0.4 | 0.6 |
| 372.0 | A | 0.2 | 0.7 | 0.3 | 0.3 | 0.1 | 0.0 |
| 373.1 | A | 5.9 | 3.7 | 9.3 | 0.0 | 1.6 | 0.3 |
| 374.6 | A | 4.1 | 1.3 | 6.3 | 0.4 | 0.8 | 0.1 |
| 377.1 | A | 4.8 | 3.5 | 10.8 | 0.0 | 0.3 | 0.0 |
| 378.5 | A | 0.2 | 2.2 | 2.3 | 1.2 | 0.1 | 0.1 |
| 382.4 | A | 0.0 | 0.2 | 0.2 | 0.0 | 0.0 | 0.0 |
| 488.2 | A | 0.1 | 0.0 | 0.1 | 0.0 | 0.0 | 0.0 |
| 498.7 | A | 0.3 | 0.1 | 0.4 | 0.0 | 0.0 | 0.0 |
| 501.8 | A | 1.4 | 1.6 | 2.4 | 0.0 | 0.0 | 0.0 |
| 512.8 | A | 3.2 | 2.7 | 3.6 | 0.0 | 0.1 | 0.0 |
| 523.4 | A | 1.3 | 1.1 | 1.6 | 0.0 | 0.0 | 0.0 |
| 531.3 | A | 0.3 | 0.1 | 0.2 | 0.0 | 0.0 | 0.0 |
| 533.7 | A | 1.4 | 2.2 | 1.7 | 0.3 | 0.1 | 0.1 |
| 539.5 | A | 5.1 | 2.6 | 2.8 | 0.0 | 0.6 | 0.0 |
| 550.1 | A | 0.0 | 0.0 | 0.0 | 0.0 | 0.0 | 0.0 |
| 553.5 | A | 0.0 | 0.2 | 0.1 | 0.0 | 0.0 | 0.0 |
| 555.8 | A | 0.4 | 0.5 | 0.2 | 0.0 | 0.1 | 0.0 |
| 566.5 | A | 0.4 | 0.1 | 0.0 | 0.2 | 0.1 | 0.0 |
| 675.4 | A | 3.6 | 0.0 | 10.6 | 0.0 | 0.1 | 2.5 |
| 677.6 | A | 1.5 | 0.0 | 5.1 | 0.0 | 0.1 | 1.2 |
| 740.2 | A | 0.2 | 0.4 | 0.0 | 0.0 | 0.0 | 0.1 |
| 744.7 | A | 1.4 | 1.6 | 0.0 | 0.1 | 0.0 | 0.5 |
| 761.1 | A | 0.2 | 0.3 | 0.0 | 0.1 | 0.0 | 0.0 |
| 761.8 | A | 0.2 | 0.2 | 0.1 | 0.3 | 0.1 | 0.1 |
| 805.1 | A | 0.3 | 0.2 | 1.9 | 0.0 | 0.0 | 0.1 |
| 813.1 | A | 0.0 | 0.1 | 0.0 | 0.0 | 0.0 | 0.0 |
| 823.0 | A | 0.2 | 0.1 | 0.1 | 0.0 | 0.1 | 0.0 |
| 831.3 | A | 0.8 | 1.5 | 0.1 | 1.1 | 0.2 | 0.6 |
| 832.3 | A | 0.3 | 0.0 | 0.4 | 0.0 | 0.1 | 0.0 |
| 837.2 | A | 1.3 | 0.6 | 0.1 | 0.6 | 0.3 | 0.2 |
| 894.9 | A | 0.0 | 0.1 | 0.0 | 0.0 | 0.0 | 0.0 |
| 900.5 | A | 0.3 | 0.5 | 12.3 | 0.3 | 0.6 | 0.0 |
| 905.9 | A | 0.0 | 0.0 | 0.1 | 0.0 | 0.0 | 0.0 |
| 910.7 | A | 7.4 | 7.0 | 0.0 | 2.7 | 1.2 | 2.2 |
| 914.0 | A | 2.0 | 2.8 | 0.0 | 5.8 | 2.2 | 0.6 |
| 919.4 | A | 1.5 | 1.8 | 0.2 | 0.0 | 0.0 | 0.4 |
| 921.4 | A | 0.2 | 0.1 | 0.2 | 0.0 | 0.1 | 0.0 |
| 923.0 | A | 1.6 | 2.2 | 0.4 | 0.1 | 0.0 | 0.3 |
| 928.4 | A | 13.8 | 31.9 | 16.0 | 0.5 | 1.6 | 3.3 |
| 930.6 | A | 0.4 | 0.4 | 0.3 | 0.0 | 0.1 | 0.1 |
| 937.5 | A | 0.6 | 0.0 | 1.2 | 2.0 | 0.0 | 1.3 |
| 938.0 | A | 1.4 | 1.4 | 0.5 | 0.2 | 2.1 | 0.2 |
| 939.7 | A | 0.1 | 0.1 | 0.1 | 0.0 | 0.2 | 0.0 |
| 940.6 | A | 0.0 | 0.5 | 0.0 | 0.5 | 0.1 | 0.1 |
| 942.3 | A | 0.1 | 0.0 | 0.0 | 0.1 | 0.0 | 0.0 |
| 945.9 | A | 0.4 | 0.7 | 2.3 | 0.0 | 0.0 | 0.0 |
| 951.5 | A | 0.1 | 1.6 | 0.4 | 0.1 | 0.0 | 0.1 |
| 956.5 | A | 32.2 | 39.3 | 100.0 | 2.3 | 7.5 | 0.4 |
| 959.3 | A | 0.6 | 0.8 | 1.6 | 0.2 | 0.0 | 0.0 |
| 968.0 | A | 0.1 | 0.2 | 0.1 | 0.0 | 0.0 | 0.0 |
| 968.9 | A | 2.5 | 2.9 | 4.3 | 0.1 | 0.1 | 0.1 |
| 973.6 | A | 28.4 | 35.7 | 43.8 | 0.2 | 0.7 | 0.4 |
| 976.1 | A | 0.5 | 0.8 | 0.6 | 0.0 | 0.0 | 0.0 |
| 985.1 | A | 0.7 | 0.7 | 0.9 | 0.0 | 0.0 | 0.0 |

The polar modes' values are for transverse waves, and a geometry that makes a longitudinal or an oblique wave would shift them.

The Raman tensors are static ones, which hold for a laser well below the crystal's electronic transitions. On its k-mesh, r²SCAN+rVV10 gives a gap of 2.19 eV and a smallest direct gap of 2.20 eV. The r²SCAN run for the field gives a gap of 2.19 eV on its own mesh. HSE06 gives 3.38 eV, on the mesh of its run in a field. The laser's 2.33 eV lies within the range of these gaps, so the light may be absorbed, and the scattering may be resonant or nearly so.

These gaps are only a guide to where absorption starts, since semilocal functionals tend to make gaps too small, a k-mesh can miss the band edges, and excitons are left out. The modes' frequencies and symmetries don't depend on the laser, but the strengths are those of scattering far from resonance, and a spectrum measured with this laser may have different ones.

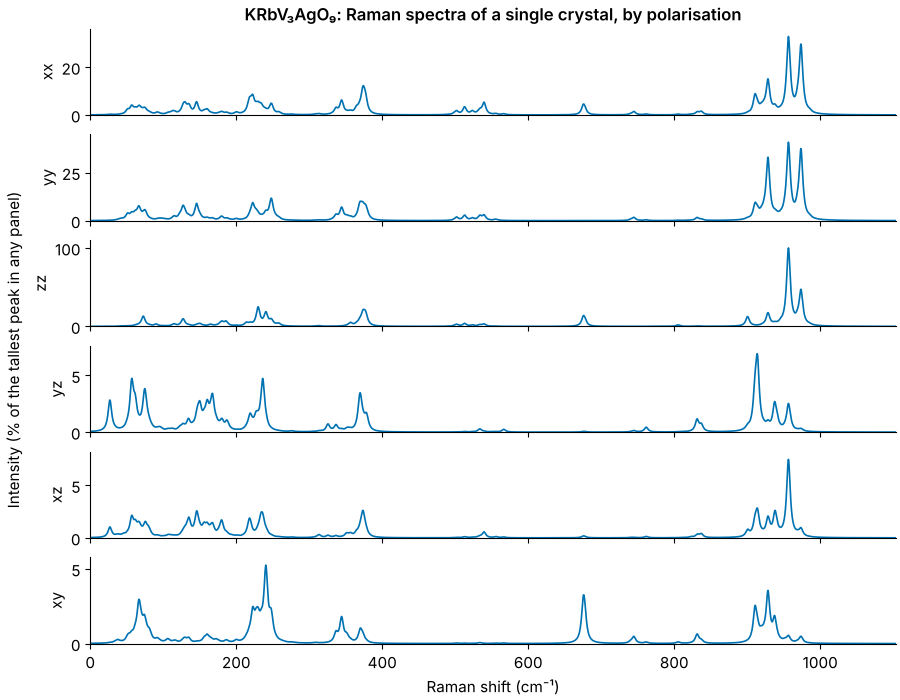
The Raman spectra of a single crystal of ordering F1-3 (P1) at 532 nm and 300 K, with resonance left out. Each panel's two letters are the Cartesian axes along which the incoming and the scattered light are polarised, and each has its own scale. Lines are drawn 6 cm⁻¹ wide.
